# Photoelasticity: Mn3Sn2SO9, polymorph S1

The nominal charges in Mn3Sn2SO9 are Mn +4, Sn +4, S -2 and O -2.

The modes are from r²SCAN+rVV10 with a Hubbard U of 3.07 eV on Mn, and the response to a field from HSE06, in our DFT code. The log of the vibrations tells of the spins and the U.

A strain changes the refractive indices. The photoelastic tensor p is the slope of the inverse of ε∞ against the strain.

The relaxed cell was strained in each of the six ways, in both senses, with the atoms held at their fractional places. The stress in GPa, positive in tension, and the forces in eV/Å are from r²SCAN+rVV10 with a Hubbard U of 3.07 eV on Mn on a mesh of 6×4×3 k-points. ε∞ is from HSE06 on a mesh of 3×2×2. Shears are engineering strains, and tensors are listed as xx, yy, zz, yz, xz and xy. Our DFT code returned:

```
strain xx +1%
stress 3.3998 1.0239 1.1264 0.0242 0.0000 0.0000
ε∞ 3.792564 3.483878 3.619250 -0.024948 0.000457 0.003153
O1 -0.01290 0.05547 0.01624
O2 0.03522 -0.07034 -0.00019
O3 0.09753 0.08701 0.01734
O4 0.04768 -0.01094 -0.03331
O5 -0.07198 0.00000 0.00000
O6 -0.01290 -0.05547 -0.01624
O7 -0.05287 0.00000 0.00000
O8 0.09753 -0.08701 -0.01734
O9 0.04767 0.01093 0.03331
O10 0.03521 0.07034 0.00018
O11 0.17264 0.00314 -0.07341
O12 0.17263 -0.00314 0.07340
O13 -0.44603 -0.13656 -0.09586
O14 -0.44605 0.13656 0.09584
O15 -0.09672 0.09573 0.00595
O16 0.05808 -0.00633 0.03776
O17 0.05809 0.00633 -0.03777
O18 -0.09673 -0.09573 -0.00595
S1 0.22007 -0.20929 -0.11766
S2 0.22006 0.20928 0.11768
Mn1 -0.00979 0.01138 -0.01812
Mn2 -0.00573 -0.00556 -0.02888
Mn3 -0.00575 0.00555 0.02888
Mn4 -0.00979 -0.01137 0.01812
Mn5 0.03822 -0.00551 0.03638
Mn6 0.03823 0.00552 -0.03639
Sn1 -0.01161 -0.00722 0.05913
Sn2 -0.02420 0.00674 -0.04911
Sn3 -0.02420 -0.00673 0.04910
Sn4 -0.01160 0.00722 -0.05914

strain xx -1%
stress -3.6189 -1.1191 -1.2270 -0.0275 0.0000 0.0000
ε∞ 3.734548 3.484079 3.604512 -0.022739 0.000429 0.003015
O1 0.02435 -0.06325 -0.01869
O2 -0.04753 0.08138 -0.00093
O3 -0.11865 -0.09877 -0.02002
O4 -0.04706 0.01386 0.03633
O5 0.07227 0.00000 0.00000
O6 0.02435 0.06325 0.01869
O7 0.05230 0.00000 0.00000
O8 -0.11865 0.09877 0.02001
O9 -0.04705 -0.01386 -0.03633
O10 -0.04753 -0.08137 0.00092
O11 -0.17918 -0.00384 0.07935
O12 -0.17916 0.00384 -0.07935
O13 0.48008 0.15265 0.10589
O14 0.48010 -0.15265 -0.10588
O15 0.10706 -0.10608 -0.00694
O16 -0.05410 0.00435 -0.03987
O17 -0.05411 -0.00436 0.03987
O18 0.10705 0.10608 0.00694
S1 -0.24660 0.22892 0.12906
S2 -0.24658 -0.22891 -0.12908
Mn1 0.01201 -0.01190 0.02020
Mn2 0.00112 0.00703 0.03084
Mn3 0.00113 -0.00704 -0.03084
Mn4 0.01201 0.01190 -0.02020
Mn5 -0.03838 0.00763 -0.03985
Mn6 -0.03838 -0.00763 0.03984
Sn1 0.02186 0.00899 -0.06407
Sn2 0.02270 -0.00712 0.05264
Sn3 0.02271 0.00712 -0.05264
Sn4 0.02185 -0.00899 0.06408

strain yy +1%
stress 1.0264 2.3132 0.9609 -0.0541 0.0000 0.0000
ε∞ 3.757438 3.493376 3.607465 -0.024913 0.000437 0.003020
O1 0.00234 0.07781 0.00507
O2 -0.01520 -0.08758 0.01634
O3 0.01549 0.07454 0.01335
O4 0.02019 -0.03037 -0.03575
O5 -0.03955 0.00000 0.00000
O6 0.00234 -0.07781 -0.00507
O7 -0.00291 0.00000 0.00000
O8 0.01549 -0.07454 -0.01335
O9 0.02019 0.03037 0.03575
O10 -0.01520 0.08758 -0.01635
O11 -0.00131 -0.07698 0.01940
O12 -0.00131 0.07698 -0.01941
O13 -0.04706 -0.04878 -0.04094
O14 -0.04707 0.04879 0.04093
O15 -0.03269 0.12247 -0.00195
O16 0.02248 -0.06329 0.04389
O17 0.02248 0.06329 -0.04390
O18 -0.03269 -0.12247 0.00195
S1 0.00557 -0.28148 0.02942
S2 0.00557 0.28148 -0.02942
Mn1 -0.00817 0.05246 -0.00017
Mn2 -0.00886 0.05625 0.01687
Mn3 -0.00887 -0.05625 -0.01687
Mn4 -0.00817 -0.05246 0.00016
Mn5 0.03534 0.07858 -0.01453
Mn6 0.03535 -0.07858 0.01453
Sn1 0.05135 0.03186 0.00549
Sn2 -0.01823 -0.00406 0.07108
Sn3 -0.01824 0.00406 -0.07109
Sn4 0.05135 -0.03186 -0.00549

strain yy -1%
stress -1.1158 -2.4065 -1.0523 0.0723 0.0000 0.0000
ε∞ 3.769367 3.474776 3.616124 -0.022884 0.000448 0.003146
O1 -0.00246 -0.07868 -0.00662
O2 0.01733 0.08641 -0.01776
O3 -0.01658 -0.07500 -0.01253
O4 -0.02214 0.03449 0.04074
O5 0.04582 0.00000 0.00000
O6 -0.00246 0.07867 0.00662
O7 0.00398 0.00000 0.00001
O8 -0.01658 0.07500 0.01252
O9 -0.02213 -0.03449 -0.04075
O10 0.01733 -0.08640 0.01776
O11 0.00325 0.07958 -0.02064
O12 0.00325 -0.07959 0.02063
O13 0.04694 0.04904 0.04283
O14 0.04694 -0.04905 -0.04283
O15 0.03502 -0.12459 0.00288
O16 -0.02672 0.06512 -0.04494
O17 -0.02672 -0.06512 0.04494
O18 0.03502 0.12458 -0.00288
S1 -0.00273 0.28738 -0.03347
S2 -0.00273 -0.28739 0.03347
Mn1 0.00857 -0.05611 0.00010
Mn2 0.00908 -0.06325 -0.01891
Mn3 0.00907 0.06324 0.01891
Mn4 0.00858 0.05611 -0.00010
Mn5 -0.03881 -0.08605 0.01692
Mn6 -0.03880 0.08605 -0.01693
Sn1 -0.05403 -0.03594 -0.00723
Sn2 0.01838 0.00456 -0.07917
Sn3 0.01838 -0.00455 0.07918
Sn4 -0.05404 0.03594 0.00723

strain zz +1%
stress 1.1384 0.9688 2.5527 -0.0102 0.0000 0.0000
ε∞ 3.766341 3.480523 3.631844 -0.026536 0.000443 0.003118
O1 0.01060 0.06142 0.06973
O2 -0.02557 -0.03462 0.04438
O3 -0.00793 0.04686 0.08161
O4 0.01085 -0.04519 -0.11790
O5 -0.02258 0.00000 0.00000
O6 0.01060 -0.06142 -0.06973
O7 -0.05797 0.00000 0.00000
O8 -0.00793 -0.04686 -0.08161
O9 0.01085 0.04519 0.11790
O10 -0.02557 0.03463 -0.04438
O11 0.13456 -0.00190 -0.23400
O12 0.13456 0.00190 0.23401
O13 -0.02216 -0.00739 -0.07486
O14 -0.02216 0.00739 0.07485
O15 -0.01494 0.05231 -0.06450
O16 0.04817 -0.08026 0.14533
O17 0.04817 0.08026 -0.14533
O18 -0.01494 -0.05230 0.06450
S1 -0.14219 -0.15153 -0.20357
S2 -0.14218 0.15154 0.20356
Mn1 0.00098 -0.00358 0.01350
Mn2 -0.01388 0.02424 -0.03823
Mn3 -0.01388 -0.02425 0.03824
Mn4 0.00099 0.00357 -0.01351
Mn5 -0.01835 -0.02148 0.01176
Mn6 -0.01835 0.02147 -0.01176
Sn1 0.07096 -0.05659 0.01503
Sn2 0.00918 0.00540 -0.05809
Sn3 0.00918 -0.00540 0.05809
Sn4 0.07095 0.05659 -0.01503

strain zz -1%
stress -1.2144 -1.0444 -2.7431 0.0067 0.0000 0.0000
ε∞ 3.760308 3.487076 3.591689 -0.021222 0.000442 0.003047
O1 -0.01393 -0.06870 -0.07628
O2 0.02941 0.04106 -0.04793
O3 0.01183 -0.05252 -0.09001
O4 -0.01249 0.05067 0.12540
O5 0.02743 0.00000 0.00001
O6 -0.01393 0.06870 0.07628
O7 0.07192 0.00000 0.00001
O8 0.01183 0.05252 0.09001
O9 -0.01249 -0.05068 -0.12541
O10 0.02941 -0.04105 0.04792
O11 -0.14806 0.00116 0.25480
O12 -0.14806 -0.00116 -0.25482
O13 0.01997 0.00823 0.07439
O14 0.01996 -0.00823 -0.07439
O15 0.01191 -0.05632 0.06616
O16 -0.05240 0.08558 -0.15173
O17 -0.05240 -0.08558 0.15172
O18 0.01191 0.05631 -0.06616
S1 0.15804 0.16234 0.21633
S2 0.15803 -0.16234 -0.21631
Mn1 -0.00272 0.00300 -0.01396
Mn2 0.01544 -0.02607 0.04470
Mn3 0.01543 0.02606 -0.04470
Mn4 -0.00272 -0.00299 0.01396
Mn5 0.02170 0.02498 -0.01508
Mn6 0.02170 -0.02498 0.01509
Sn1 -0.07624 0.05990 -0.01842
Sn2 -0.01212 -0.00458 0.06832
Sn3 -0.01212 0.00459 -0.06832
Sn4 -0.07623 -0.05990 0.01842

strain yz +2%
stress 0.0062 -0.2054 -0.0925 1.9003 0.0000 0.0000
ε∞ 3.766254 3.483188 3.609054 -0.008709 0.000417 0.003070
O1 0.02011 0.07025 0.12560
O2 0.07642 0.09311 -0.12328
O3 -0.00286 0.05765 0.09419
O4 0.07044 -0.11031 -0.09715
O5 0.05699 0.00000 0.00001
O6 0.02011 -0.07025 -0.12560
O7 -0.09969 0.00000 0.00000
O8 -0.00286 -0.05765 -0.09419
O9 0.07044 0.11031 0.09716
O10 0.07642 -0.09310 0.12328
O11 0.04909 -0.03287 -0.03368
O12 0.04910 0.03287 0.03368
O13 -0.08061 -0.09180 -0.04129
O14 -0.08060 0.09180 0.04128
O15 -0.02122 -0.01885 0.12193
O16 -0.12465 0.11320 -0.16929
O17 -0.12466 -0.11319 0.16928
O18 -0.02123 0.01884 -0.12193
S1 0.18102 0.08192 -0.39745
S2 0.18102 -0.08192 0.39747
Mn1 -0.08661 -0.01056 -0.01366
Mn2 0.02747 0.09399 0.02798
Mn3 0.02746 -0.09400 -0.02797
Mn4 -0.08661 0.01056 0.01364
Mn5 -0.04962 -0.09543 -0.04142
Mn6 -0.04962 0.09543 0.04140
Sn1 0.01660 -0.01641 -0.10262
Sn2 -0.05423 0.21923 -0.02791
Sn3 -0.05423 -0.21923 0.02791
Sn4 0.01660 0.01642 0.10263

strain yz -2%
stress -0.0965 0.0477 -0.0589 -1.8876 0.0000 0.0000
ε∞ 3.760523 3.484980 3.614858 -0.039303 0.000468 0.003100
O1 -0.02172 -0.08157 -0.13598
O2 -0.06988 -0.08196 0.11420
O3 0.00351 -0.06151 -0.09813
O4 -0.07662 0.11981 0.11203
O5 -0.04372 0.00001 0.00000
O6 -0.02172 0.08157 0.13598
O7 0.11164 0.00000 0.00001
O8 0.00351 0.06151 0.09813
O9 -0.07661 -0.11982 -0.11204
O10 -0.06988 0.08196 -0.11421
O11 -0.04857 0.03401 0.03013
O12 -0.04856 -0.03401 -0.03013
O13 0.07861 0.08972 0.04289
O14 0.07860 -0.08971 -0.04289
O15 0.01989 0.00787 -0.11876
O16 0.10843 -0.10326 0.15426
O17 0.10844 0.10326 -0.15426
O18 0.01989 -0.00786 0.11876
S1 -0.16499 -0.05839 0.37863
S2 -0.16500 0.05839 -0.37865
Mn1 0.08273 0.00767 0.01275
Mn2 -0.02843 -0.09979 -0.02945
Mn3 -0.02845 0.09978 0.02944
Mn4 0.08274 -0.00767 -0.01275
Mn5 0.05136 0.09313 0.04296
Mn6 0.05137 -0.09314 -0.04296
Sn1 -0.02366 0.01166 0.10243
Sn2 0.05537 -0.22128 0.02087
Sn3 0.05536 0.22128 -0.02087
Sn4 -0.02366 -0.01167 -0.10243

strain xz +2%
stress -0.0964 -0.0344 -0.0604 -0.0019 1.9250 -0.0259
ε∞ 3.762299 3.484195 3.611448 -0.023520 0.015377 0.002507
O1 0.05223 -0.00034 0.00590
O2 0.02285 0.08246 -0.04406
O3 0.06551 -0.01978 -0.00727
O4 -0.06842 0.07705 0.03680
O5 0.00300 0.05042 -0.07739
O6 -0.05639 0.00605 0.01207
O7 0.00680 -0.10223 -0.17864
O8 -0.06064 -0.01542 0.00014
O9 0.06480 0.07262 0.03195
O10 -0.01872 0.07320 -0.03559
O11 -0.19599 0.03815 0.24494
O12 0.16886 0.03195 0.21804
O13 -0.21222 -0.05915 -0.10021
O14 0.22916 -0.05997 -0.10670
O15 -0.00877 0.00944 -0.02324
O16 0.10044 -0.08546 0.12146
O17 -0.11497 -0.09049 0.12859
O18 0.00834 0.01556 -0.02506
S1 -0.24965 0.13735 -0.20926
S2 0.26839 0.12059 -0.23508
Mn1 -0.02777 -0.09128 0.01256
Mn2 -0.04767 0.06377 -0.04261
Mn3 0.05302 0.06390 -0.04602
Mn4 0.02420 -0.09418 0.01253
Mn5 0.08395 -0.04512 -0.00722
Mn6 -0.08236 -0.04878 -0.00529
Sn1 0.11004 0.01435 0.14959
Sn2 -0.10085 -0.07697 0.01126
Sn3 0.10172 -0.07612 0.00550
Sn4 -0.11889 0.00843 0.15228

strain xz -2%
stress -0.0964 -0.0344 -0.0604 -0.0019 -1.9250 0.0259
ε∞ 3.762466 3.484385 3.611520 -0.023817 -0.014792 0.004014
O1 -0.05638 -0.00605 -0.01207
O2 -0.01872 -0.07320 0.03559
O3 -0.06066 0.01542 -0.00014
O4 0.06479 -0.07263 -0.03196
O5 0.00300 -0.05042 0.07739
O6 0.05224 0.00034 -0.00590
O7 0.00679 0.10223 0.17866
O8 0.06550 0.01979 0.00726
O9 -0.06841 -0.07705 -0.03680
O10 0.02284 -0.08245 0.04405
O11 0.16887 -0.03195 -0.21805
O12 -0.19598 -0.03815 -0.24494
O13 0.22920 0.05998 0.10671
O14 -0.21219 0.05913 0.10019
O15 0.00834 -0.01556 0.02505
O16 -0.11497 0.09048 -0.12859
O17 0.10044 0.08546 -0.12147
O18 -0.00877 -0.00944 0.02325
S1 0.26835 -0.12059 0.23508
S2 -0.24969 -0.13735 0.20926
Mn1 0.02419 0.09418 -0.01253
Mn2 0.05302 -0.06390 0.04602
Mn3 -0.04769 -0.06379 0.04261
Mn4 -0.02777 0.09128 -0.01256
Mn5 -0.08236 0.04878 0.00528
Mn6 0.08394 0.04512 0.00722
Sn1 -0.11887 -0.00844 -0.15229
Sn2 0.10173 0.07612 -0.00550
Sn3 -0.10085 0.07697 -0.01127
Sn4 0.11005 -0.01434 -0.14957

strain xy +2%
stress -0.1026 -0.0783 -0.0478 0.0015 -0.0255 1.8898
ε∞ 3.763194 3.483814 3.611610 -0.023906 -0.000097 0.014968
O1 0.14362 -0.00715 0.03338
O2 -0.17562 -0.03081 0.10017
O3 0.18573 0.02854 -0.04826
O4 -0.03949 0.06856 0.13417
O5 0.00407 -0.17243 0.11848
O6 -0.14111 0.00388 0.03923
O7 0.00092 -0.05821 -0.15223
O8 -0.19302 0.03787 -0.04636
O9 0.03741 0.06592 0.12997
O10 0.17028 -0.04518 0.10157
O11 -0.00646 0.03741 0.03665
O12 0.00676 0.03373 0.03979
O13 -0.29228 -0.14132 -0.08714
O14 0.31549 -0.14891 -0.10203
O15 0.22943 -0.07374 -0.03386
O16 -0.05806 0.10386 -0.16061
O17 0.05454 0.09860 -0.15338
O18 -0.21549 -0.05147 -0.03320
S1 -0.51390 0.02065 0.21943
S2 0.48903 -0.00252 0.21944
Mn1 0.01332 -0.04774 -0.11329
Mn2 -0.07404 -0.03312 0.12088
Mn3 0.07903 -0.02983 0.12638
Mn4 -0.00998 -0.04160 -0.11583
Mn5 -0.01914 0.08753 -0.13832
Mn6 0.01603 0.08998 -0.14035
Sn1 -0.05876 0.12739 0.06354
Sn2 0.02457 -0.02678 -0.11501
Sn3 -0.02118 -0.02761 -0.11116
Sn4 0.04830 0.13453 0.06791

strain xy -2%
stress -0.1026 -0.0783 -0.0478 0.0015 0.0255 -1.8898
ε∞ 3.763057 3.483913 3.611602 -0.023841 0.000941 -0.008768
O1 -0.14111 -0.00387 -0.03923
O2 0.17029 0.04519 -0.10158
O3 -0.19303 -0.03786 0.04635
O4 0.03742 -0.06593 -0.12998
O5 0.00407 0.17243 -0.11848
O6 0.14362 0.00715 -0.03338
O7 0.00091 0.05821 0.15224
O8 0.18573 -0.02854 0.04826
O9 -0.03948 -0.06856 -0.13417
O10 -0.17562 0.03080 -0.10018
O11 0.00677 -0.03373 -0.03980
O12 -0.00646 -0.03741 -0.03665
O13 0.31549 0.14891 0.10204
O14 -0.29229 0.14132 0.08713
O15 -0.21549 0.05147 0.03320
O16 0.05453 -0.09859 0.15337
O17 -0.05807 -0.10387 0.16061
O18 0.22943 0.07374 0.03386
S1 0.48905 0.00252 -0.21943
S2 -0.51388 -0.02066 -0.21944
Mn1 -0.01000 0.04160 0.11582
Mn2 0.07904 0.02983 -0.12638
Mn3 -0.07405 0.03311 -0.12089
Mn4 0.01332 0.04774 0.11330
Mn5 0.01601 -0.08999 0.14035
Mn6 -0.01916 -0.08752 0.13832
Sn1 0.04830 -0.13453 -0.06791
Sn2 -0.02119 0.02761 0.11116
Sn3 0.02457 0.02677 0.11501
Sn4 -0.05875 -0.12739 -0.06354
```

For the strain xx, ε∞ xx has the slope (3.792564 − 3.734548)/0.02 = 2.9008. The slope of the inverse is −ε∞⁻¹ (slope) ε∞⁻¹. Here and for the indices, ε∞ is the unstrained one of the permittivity's run, from a mesh of 4×3×3, whose xx, yy, zz, yz, xz and xy are 3.7774, 3.4968, 3.6191, -0.0263, 0.0000, 0.0000. With the light's pairs xx, yy, zz, yz, xz and xy as rows and the strains as columns, and averaged over the symmetry, p with the atoms held is:

```
-0.203   0.042  -0.021  -0.010   0.000   0.000
 0.001  -0.076   0.027   0.003   0.000   0.000
-0.056   0.033  -0.153   0.010   0.000   0.000
 0.008   0.008   0.020  -0.060   0.000   0.000
 0.000   0.000   0.000   0.000  -0.055   0.002
 0.000   0.000   0.000   0.000   0.002  -0.045
```

The strain's forces shift the atoms by the inverse of the force constants times those forces, and the Raman tensors turn the shifts into a further change of ε∞, 4π/V times their product. That adds:

```
 0.144   0.088   0.093   0.006   0.000   0.000
 0.135   0.142   0.102   0.010   0.000   0.000
 0.100   0.072   0.123   0.028   0.000   0.000
-0.005  -0.007   0.021   0.050   0.000   0.000
 0.000   0.000   0.000   0.000   0.000   0.013
 0.000   0.000   0.000   0.000  -0.011   0.034
```

So the whole tensor is:

```
-0.060   0.130   0.072  -0.004   0.000   0.000
 0.136   0.066   0.129   0.013   0.000   0.000
 0.044   0.105  -0.030   0.038   0.000   0.000
 0.003   0.000   0.041  -0.011   0.000   0.000
 0.000   0.000   0.000   0.000  -0.055   0.014
 0.000   0.000   0.000   0.000  -0.009  -0.011
```

The strain xx was repeated from a mesh of 4×3×3, which returned these values of ε∞ for its two senses:

```
3.807410 3.497592 3.627434 -0.027430 0.000053 0.000334
3.748945 3.497247 3.612044 -0.025104 0.000045 0.000315
```

Its largest entry is p₂₁ = 0.136. The entries with the atoms held miss the crystal's symmetry by up to 0.0006, the tests of the frequencies move the ions' part by up to 0.0010, and an error of 3% in every Raman tensor, half of the largest change that the finer mesh made in a tensor's square, by up to 0.0037. That repeat moves its column by up to 0.0025. In quadrature, and rounded up, that is ±0.005. The cutoff and the size of the strains weren't tested.

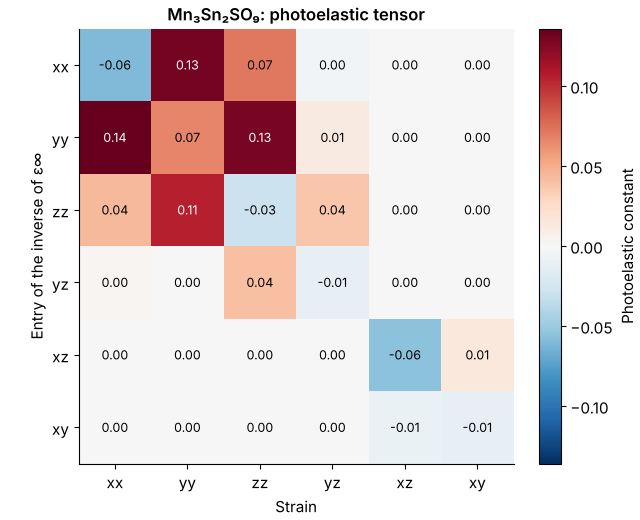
The photoelastic constants of polymorph S1 of Mn3Sn2SO9, with the atoms free: the change of each entry of the inverse of ε∞ for each strain.

The same stresses and forces give the elastic constants in GPa, with the atoms free:

```
225.0   62.2   73.8   -3.5    0.0    0.0
 62.2  145.1   84.5   -2.6    0.0    0.0
 73.8   84.5  158.5  -23.4    0.0    0.0
 -3.5   -2.6  -23.4   29.0    0.0    0.0
  0.0    0.0    0.0    0.0   48.5    2.7
  0.0    0.0    0.0    0.0    2.7   26.7
```

Their inverse gives the strains for a pressure of 1 GPa as -0.2207, -0.3798, -0.3800, -0.3678, 0.0000, 0.0000%. Through p, ε∞ then changes by 0.00888, 0.01328 and 0.00684 along x, y and z, and over 2n that is 0.00228, 0.00355 and 0.00180 in the index for each GPa.

Sound bends light in proportion to n⁶p²/ρv³. The density ρ is 5136 kg/m³, and the speed v of a compression along each axis, taken as √(C/ρ) with that axis's own constant, is 6618, 5316 and 5555 m/s. With the light's polarisation as rows and the sound's direction as columns, the figures in 10⁻¹⁵ s³/kg are:

```
0.13  1.19  0.31
0.53  0.24  0.81
0.06  0.68  0.05
```

That leaves out the coupling to shear waves along an axis of low symmetry.

The error bars are numerical, and rounded up. They leave out the functional's own error, which is usually the larger, and all effects of temperature.

These are this log's own runs. The modes and the unstrained crystal's tensors are from those of the earlier logs, whose wall times name their builds.

```
Our DFT code, r²SCAN+rVV10+U with spin, the stress and forces of a strained cell: 30 atoms (C2 at rest), 6×4×3 k-points, 500 eV, 33 s (median of 12 runs) on one NVIDIA H100 GPU
Our DFT code, HSE06 with spin, ε∞ of a strained cell: 30 atoms (C2 at rest), 3×2×2 k-points, 500 eV, 83 s (median of 12 runs) on one NVIDIA H100 GPU
Our DFT code, HSE06 with spin, ε∞ of a strained cell, from a finer mesh: 30 atoms (C2 at rest), 4×3×3 k-points, 500 eV, 3.5 min (median of 2 runs) on one NVIDIA H100 GPU
```
